# The electronic structure of K2Ti3Al4SN8, state by state (part 1 of 2)

The nominal charges in K2Ti3Al4SN8 are K +1, Ti +4, Al +3, S -2 and N -3. A search with a learned interatomic potential found its low states, of which a few were chosen to stand for the rest. The states were relaxed in DFT (VASP 6.6.1, r²SCAN+rVV10, PAW, a cutoff of 600 eV, no spin-orbit coupling and no U), keeping their symmetry. They were picked by the potential's energies, as the lowest states of the close polymorphs and of some unlike ones, with samples of the orderings, so some low states are left out. The relaxations used a coarser k-mesh than the final energies and bands. A structure is given by its space group, its conventional cell in Å and degrees, and one atom of each site, with its Wyckoff position and fractional coordinates. Wave vectors and meshes refer to the primitive cell that was calculated, which isn't always the one printed. An atom's neighbours are those within 1.2 times the distance of its nearest, with each distance scaled by the two atoms' covalent radii, and any within the sum of those radii.

F1-1, one ordering of polymorph F3, has 36 atoms in the cell that was calculated.
Its relaxation, from the learned potential's structure, with the volume in Å³/atom, the pressure in GPa, the largest force in eV/Å and the energy in meV/atom above the last step's:
13.740 +0.03 0.162 +0.15
13.754 +0.03 0.018 0.00
Relaxed:
P1; a 3.140, b 5.267, c 29.986, α 91.2, β 93.0, γ 90.0
K 0.658 0.713 0.878
K 0.026 0.669 0.610
K 0.710 0.224 0.980
K 0.076 0.186 0.710
Ti 0.759 0.899 0.078
Ti 0.808 0.548 0.167
Ti 0.260 0.403 0.080
Ti 0.308 0.048 0.166
Ti 0.979 0.278 0.516
Ti 0.127 0.205 0.815
Al 0.852 0.911 0.262
Al 0.394 0.756 0.345
Al 0.936 0.929 0.429
Al 0.477 0.783 0.512
Al 0.606 0.691 0.772
Al 0.352 0.412 0.262
Al 0.894 0.256 0.345
Al 0.435 0.433 0.429
S 0.568 0.684 0.695
S 0.165 0.213 0.892
N 0.746 0.556 0.052
N 0.282 0.728 0.125
N 0.821 0.899 0.199
N 0.362 0.751 0.283
N 0.904 0.921 0.366
N 0.446 0.770 0.449
N 0.987 0.941 0.531
N 0.616 0.033 0.793
N 0.245 0.060 0.051
N 0.782 0.226 0.126
N 0.321 0.400 0.200
N 0.862 0.251 0.283
N 0.404 0.421 0.366
N 0.946 0.272 0.450
N 0.489 0.453 0.535
N 0.116 0.537 0.793
K has 5 or 7 S/N at 2.73–3.12 Å; Ti has 4 or 6 S/N at 1.85–2.31 Å; Al has 4 S/N at 1.86–2.30 Å.
By those neighbours, the K polyhedra share corners, edges and faces with one another and form sheets; the Ti polyhedra share corners and edges with one another and form chains and sheets; the Al polyhedra share corners with one another and form chains and sheets. All the bonds between cations and anions together form a three-dimensional network.

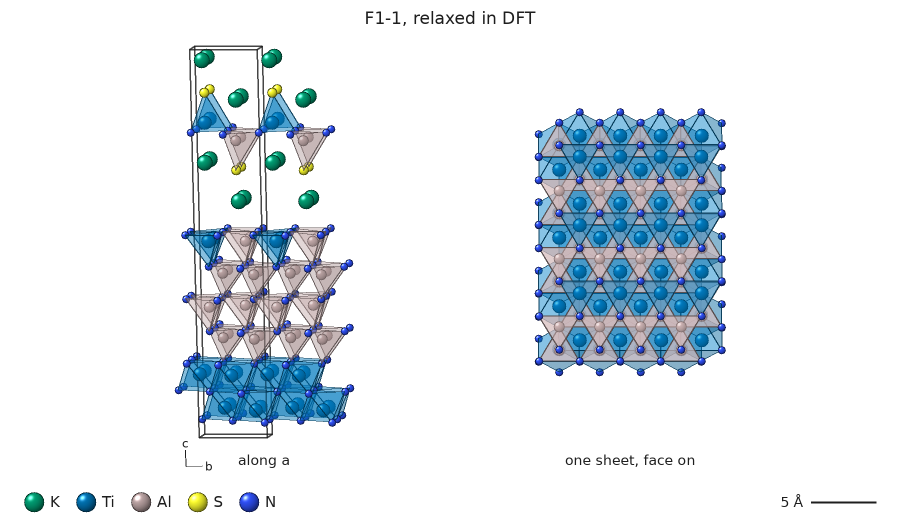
F1-1, relaxed in DFT, seen along a (left) and as one sheet, face on (right), with its conventional cell outlined. Polyhedra are drawn round Ti and Al, and the bonds of K are left out.

Volume 13.75 Å³/atom. Energy 0.0 meV/atom above DFT's lowest, where the learned potential had 0.0 above its own lowest of these.
On the final k-mesh, 11×6×1, the largest force is 0.023 eV/Å.
It is a metal, with 0.106 states per eV and atom at the Fermi level, whose weight in the atoms' spheres is 70% Ti d, 13% N p and 10% S p.
The relaxation and the bands in r²SCAN+rVV10 took 20330 s on 16 CPU cores (Intel(R) Xeon(R) Processor @ 2.80GHz).
The density of states per eV and atom, smeared by 0.1 eV, against the energy in eV from the Fermi level. An orbital's share counts only what lies in the atoms' spheres. Energies with no states are left out. Columns: total, N p, K d, Ti d.
-8.0: 0.20 0.07 0.00 0.00
-7.8: 0.23 0.08 0.00 0.00
-7.6: 0.22 0.08 0.00 0.00
-7.4: 0.21 0.08 0.00 0.00
-7.2: 0.26 0.10 0.00 0.01
-7.0: 0.28 0.10 0.00 0.01
-6.8: 0.32 0.12 0.00 0.02
-6.6: 0.28 0.10 0.00 0.02
-6.4: 0.29 0.11 0.00 0.02
-6.2: 0.36 0.14 0.00 0.02
-6.0: 0.39 0.15 0.00 0.03
-5.8: 0.42 0.17 0.00 0.04
-5.6: 0.38 0.16 0.00 0.03
-5.4: 0.54 0.23 0.00 0.04
-5.2: 0.53 0.22 0.00 0.05
-5.0: 0.53 0.22 0.00 0.06
-4.8: 0.76 0.33 0.00 0.10
-4.6: 0.86 0.37 0.00 0.11
-4.4: 0.80 0.36 0.00 0.08
-4.2: 0.72 0.33 0.00 0.07
-4.0: 0.76 0.34 0.00 0.07
-3.8: 0.86 0.37 0.00 0.07
-3.6: 0.92 0.41 0.00 0.08
-3.4: 0.75 0.32 0.00 0.06
-3.2: 0.57 0.23 0.00 0.04
-3.0: 0.54 0.20 0.01 0.03
-2.8: 0.37 0.15 0.00 0.03
-2.6: 0.42 0.17 0.00 0.03
-2.4: 0.32 0.12 0.00 0.02
-2.2: 0.15 0.06 0.00 0.01
-2.0: 0.09 0.05 0.00 0.01
-1.8: 0.08 0.05 0.00 0.01
-1.6: 0.09 0.02 0.00 0.00
-1.4: 0.05 0.00 0.00 0.00
-0.6: 0.04 0.00 0.00 0.00
-0.4: 0.05 0.00 0.00 0.00
-0.2: 0.02 0.00 0.00 0.00
0.0: 0.09 0.01 0.00 0.04
0.2: 0.24 0.02 0.00 0.14
0.4: 0.33 0.03 0.00 0.19
0.6: 0.22 0.01 0.00 0.12
0.8: 0.30 0.02 0.00 0.17
1.0: 0.54 0.03 0.01 0.34
1.2: 0.56 0.03 0.01 0.36
1.4: 0.53 0.04 0.01 0.35
1.6: 0.60 0.05 0.01 0.37
1.8: 0.78 0.07 0.01 0.50
2.0: 0.57 0.05 0.01 0.36
2.2: 0.54 0.05 0.01 0.34
2.4: 0.38 0.04 0.01 0.20
2.6: 0.26 0.03 0.01 0.12
2.8: 0.16 0.01 0.01 0.07
3.0: 0.26 0.02 0.01 0.12
3.2: 0.22 0.02 0.01 0.09
3.4: 0.40 0.03 0.01 0.18
3.6: 0.62 0.06 0.03 0.27
3.8: 0.63 0.08 0.04 0.23
4.0: 0.42 0.05 0.04 0.10
4.2: 0.43 0.04 0.04 0.10
4.4: 0.56 0.06 0.05 0.14
4.6: 0.48 0.06 0.06 0.11
4.8: 0.47 0.06 0.06 0.11
5.0: 0.43 0.05 0.07 0.08

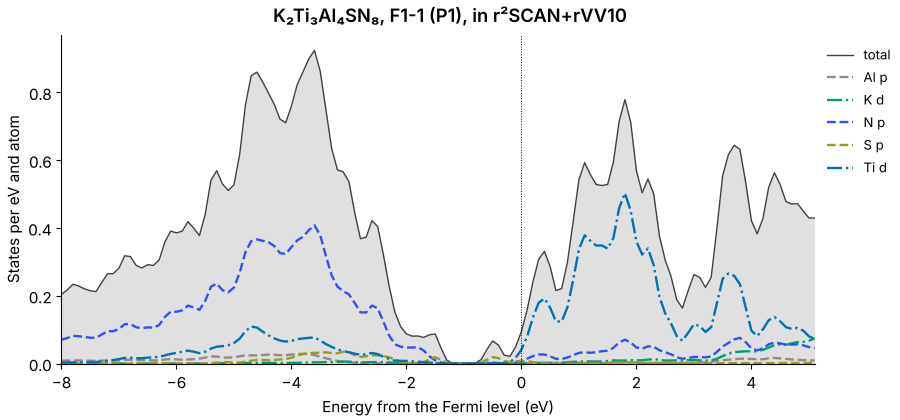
Density of states of F1-1, smeared by 0.1 eV. It is a metal. No bands along a path were calculated for this cell of 36 atoms.

F1-3, an ordering of polymorph F3, has 36 atoms in the cell that was calculated.
Its relaxation, from the learned potential's structure, with the volume in Å³/atom, the pressure in GPa, the largest force in eV/Å and the energy in meV/atom above the last step's:
13.749 +0.05 0.172 +0.17
13.765 +0.01 0.022 0.00
Relaxed:
P1; a 3.141, b 5.264, c 30.032, α 92.1, β 93.0, γ 90.0
K 0.780 0.309 0.122
K 0.413 0.374 0.389
K 0.728 0.793 0.019
K 0.362 0.850 0.290
Ti 0.679 0.109 0.922
Ti 0.632 0.452 0.833
Ti 0.961 0.186 0.486
Ti 0.178 0.605 0.920
Ti 0.133 0.953 0.834
Ti 0.311 0.822 0.185
Al 0.587 0.080 0.738
Al 0.046 0.228 0.655
Al 0.504 0.041 0.572
Al 0.832 0.339 0.228
Al 0.087 0.580 0.738
Al 0.546 0.727 0.655
Al 0.004 0.547 0.571
Al 0.462 0.686 0.486
S 0.870 0.354 0.304
S 0.273 0.807 0.108
N 0.692 0.455 0.948
N 0.156 0.276 0.874
N 0.618 0.099 0.801
N 0.077 0.238 0.717
N 0.535 0.060 0.634
N 0.994 0.202 0.551
N 0.451 0.018 0.466
N 0.822 0.995 0.207
N 0.193 0.951 0.949
N 0.655 0.778 0.874
N 0.118 0.597 0.800
N 0.577 0.738 0.717
N 0.035 0.561 0.634
N 0.493 0.703 0.550
N 0.952 0.520 0.467
N 0.322 0.491 0.207
K has 5 or 7 S/N at 2.73–3.12 Å; Ti has 4 or 6 S/N at 1.86–2.31 Å; Al has 4 S/N at 1.87–2.30 Å.
By those neighbours, the K polyhedra share corners, edges and faces with one another and form sheets; the Ti polyhedra share corners and edges with one another and form chains and sheets; the Al polyhedra share corners with one another and form chains and sheets. All the bonds between cations and anions together form a three-dimensional network.

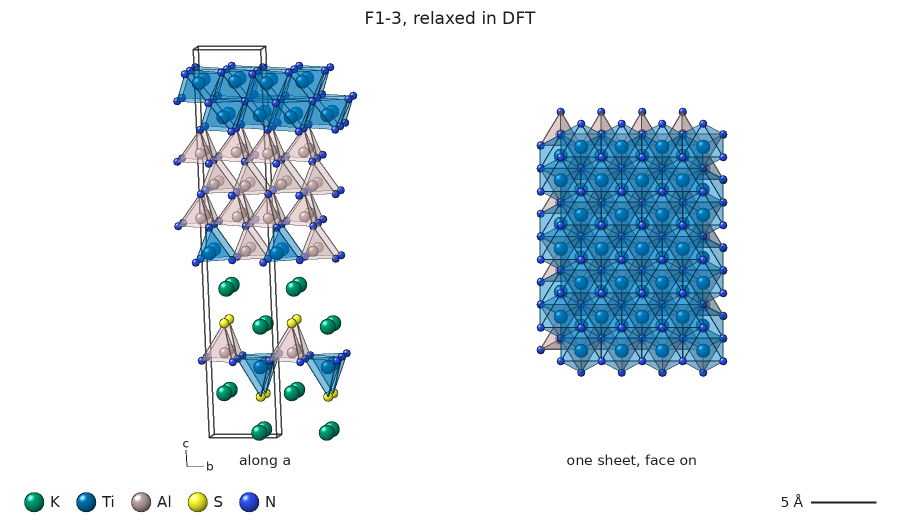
F1-3, relaxed in DFT, seen along a (left) and as one sheet, face on (right), with its conventional cell outlined. Polyhedra are drawn round Ti and Al, and the bonds of K are left out.

Volume 13.76 Å³/atom. Energy +1.5 meV/atom above DFT's lowest, where the learned potential had +1.4 above its own lowest of these.
On the final k-mesh, 11×6×1, the largest force is 0.029 eV/Å.
It is a metal, with 0.100 states per eV and atom at the Fermi level, whose weight in the atoms' spheres is 70% Ti d, 13% N p and 10% S p.
The relaxation and the bands in r²SCAN+rVV10 took 20454 s on 16 CPU cores (AMD EPYC).
The density of states per eV and atom, smeared by 0.1 eV, against the energy in eV from the Fermi level. An orbital's share counts only what lies in the atoms' spheres. Energies with no states are left out. Columns: total, N p, K d, Ti d.
-8.0: 0.20 0.07 0.00 0.00
-7.8: 0.23 0.08 0.00 0.00
-7.6: 0.22 0.08 0.00 0.00
-7.4: 0.22 0.08 0.00 0.00
-7.2: 0.26 0.10 0.00 0.01
-7.0: 0.28 0.10 0.00 0.01
-6.8: 0.32 0.12 0.00 0.02
-6.6: 0.27 0.10 0.00 0.02
-6.4: 0.28 0.10 0.00 0.02
-6.2: 0.35 0.13 0.00 0.02
-6.0: 0.41 0.16 0.00 0.03
-5.8: 0.41 0.17 0.00 0.04
-5.6: 0.39 0.16 0.00 0.03
-5.4: 0.54 0.23 0.00 0.04
-5.2: 0.54 0.22 0.00 0.05
-5.0: 0.53 0.22 0.00 0.06
-4.8: 0.75 0.32 0.00 0.09
-4.6: 0.87 0.37 0.00 0.11
-4.4: 0.78 0.35 0.00 0.08
-4.2: 0.72 0.32 0.00 0.07
-4.0: 0.74 0.33 0.00 0.07
-3.8: 0.89 0.39 0.00 0.08
-3.6: 0.96 0.43 0.00 0.08
-3.4: 0.73 0.31 0.00 0.06
-3.2: 0.57 0.23 0.00 0.04
-3.0: 0.54 0.20 0.01 0.03
-2.8: 0.37 0.15 0.00 0.03
-2.6: 0.42 0.17 0.00 0.03
-2.4: 0.32 0.13 0.00 0.02
-2.2: 0.15 0.06 0.00 0.01
-2.0: 0.09 0.05 0.00 0.01
-1.8: 0.08 0.05 0.00 0.01
-1.6: 0.09 0.02 0.00 0.00
-1.4: 0.05 0.00 0.00 0.00
-0.6: 0.04 0.00 0.00 0.00
-0.4: 0.05 0.00 0.00 0.00
-0.2: 0.02 0.00 0.00 0.00
0.0: 0.09 0.01 0.00 0.04
0.2: 0.22 0.02 0.00 0.12
0.4: 0.32 0.03 0.00 0.19
0.6: 0.22 0.01 0.00 0.12
0.8: 0.28 0.02 0.00 0.15
1.0: 0.55 0.03 0.01 0.34
1.2: 0.57 0.03 0.01 0.37
1.4: 0.54 0.04 0.01 0.35
1.6: 0.59 0.04 0.01 0.37
1.8: 0.75 0.07 0.01 0.49
2.0: 0.59 0.05 0.01 0.36
2.2: 0.55 0.05 0.01 0.34
2.4: 0.36 0.04 0.01 0.19
2.6: 0.25 0.03 0.01 0.11
2.8: 0.20 0.02 0.01 0.08
3.0: 0.27 0.02 0.01 0.12
3.2: 0.23 0.02 0.01 0.09
3.4: 0.39 0.03 0.01 0.17
3.6: 0.57 0.06 0.02 0.26
3.8: 0.62 0.07 0.03 0.23
4.0: 0.44 0.05 0.04 0.10
4.2: 0.44 0.05 0.04 0.11
4.4: 0.54 0.06 0.05 0.15
4.6: 0.54 0.06 0.07 0.12
4.8: 0.52 0.06 0.07 0.13

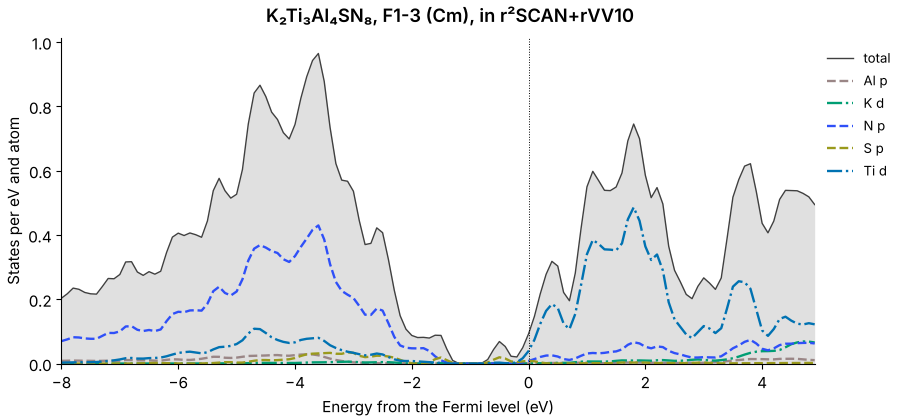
Density of states of F1-3, smeared by 0.1 eV. It is a metal. No bands along a path were calculated for this cell of 36 atoms.

F1-4, an ordering of polymorph F3, has 36 atoms in the cell that was calculated.
Its relaxation, from the learned potential's structure, with the volume in Å³/atom, the pressure in GPa, the largest force in eV/Å and the energy in meV/atom above the last step's:
13.746 +0.10 0.171 +0.22
13.777 -0.06 0.061 +0.04
13.765 0.00 0.028 +0.02
13.765 -0.06 0.093 +0.19
13.754 +0.06 0.086 +0.20
13.765 -0.02 0.027 +0.02
13.764 +0.01 0.048 +0.03
13.763 +0.01 0.008 0.00
The relaxation didn't finish. Its last structure:
P1; a 3.140, b 5.265, c 30.038, α 92.3, β 93.0, γ 90.0
K 0.783 0.315 0.120
K 0.417 0.368 0.390
K 0.733 0.797 0.020
K 0.366 0.845 0.288
Ti 0.683 0.112 0.922
Ti 0.627 0.453 0.833
Ti 0.966 0.184 0.486
Ti 0.836 0.331 0.226
Ti 0.185 0.608 0.920
Ti 0.136 0.953 0.834
Al 0.591 0.080 0.739
Al 0.050 0.227 0.655
Al 0.509 0.040 0.572
Al 0.091 0.580 0.739
Al 0.550 0.726 0.655
Al 0.008 0.546 0.571
Al 0.466 0.684 0.487
Al 0.315 0.830 0.184
S 0.874 0.350 0.304
S 0.277 0.812 0.108
N 0.698 0.458 0.949
N 0.165 0.278 0.875
N 0.622 0.099 0.801
N 0.081 0.238 0.718
N 0.539 0.059 0.634
N 0.999 0.201 0.552
N 0.456 0.015 0.466
N 0.825 0.991 0.206
N 0.199 0.954 0.949
N 0.659 0.780 0.874
N 0.123 0.598 0.801
N 0.581 0.738 0.718
N 0.039 0.560 0.634
N 0.498 0.701 0.550
N 0.956 0.517 0.467
N 0.325 0.496 0.205
K has 5 or 7 S/N at 2.72–3.13 Å; Ti has 4 or 6 S/N at 1.86–2.33 Å; Al has 4 S/N at 1.87–2.28 Å.
By those neighbours, the K polyhedra share corners, edges and faces with one another and form sheets; the Ti polyhedra share corners and edges with one another and form chains and sheets; the Al polyhedra share corners with one another and form chains and sheets. All the bonds between cations and anions together form a three-dimensional network.

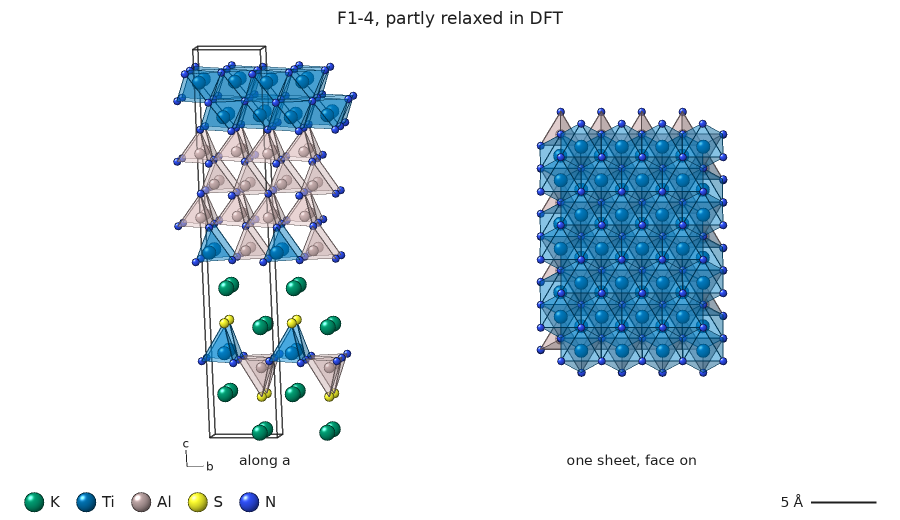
F1-4, partly relaxed in DFT, seen along a (left) and as one sheet, face on (right), with its conventional cell outlined. Polyhedra are drawn round Ti and Al, and the bonds of K are left out.

Volume 13.76 Å³/atom. Energy +1.4 meV/atom above DFT's lowest, where the learned potential had +1.5 above its own lowest of these.
On the final k-mesh, 11×6×1, the largest force is 0.130 eV/Å.
It is a metal, with 0.088 states per eV and atom at the Fermi level, whose weight in the atoms' spheres is 72% Ti d, 14% N p and 7% S p.
The relaxation and the bands in r²SCAN+rVV10 took 6807 s on 16 CPU cores (AMD EPYC), not counting earlier runs of it.
The density of states per eV and atom, smeared by 0.1 eV, against the energy in eV from the Fermi level. An orbital's share counts only what lies in the atoms' spheres. Energies with no states are left out. Columns: total, N p, K d, Ti d.
-8.0: 0.17 0.06 0.00 0.00
-7.8: 0.21 0.07 0.00 0.00
-7.6: 0.25 0.09 0.00 0.00
-7.4: 0.24 0.09 0.00 0.00
-7.2: 0.28 0.10 0.00 0.01
-7.0: 0.28 0.10 0.00 0.01
-6.8: 0.30 0.11 0.00 0.02
-6.6: 0.29 0.10 0.00 0.02
-6.4: 0.28 0.10 0.00 0.02
-6.2: 0.30 0.11 0.00 0.02
-6.0: 0.40 0.16 0.00 0.03
-5.8: 0.41 0.17 0.00 0.04
-5.6: 0.38 0.16 0.00 0.03
-5.4: 0.50 0.21 0.00 0.04
-5.2: 0.59 0.24 0.00 0.06
-5.0: 0.50 0.20 0.00 0.06
-4.8: 0.71 0.30 0.00 0.09
-4.6: 0.83 0.35 0.00 0.10
-4.4: 0.75 0.33 0.00 0.08
-4.2: 0.80 0.35 0.00 0.08
-4.0: 0.76 0.33 0.00 0.07
-3.8: 0.89 0.39 0.00 0.08
-3.6: 0.96 0.42 0.00 0.08
-3.4: 0.85 0.39 0.00 0.06
-3.2: 0.64 0.28 0.01 0.04
-3.0: 0.53 0.21 0.00 0.03
-2.8: 0.37 0.15 0.00 0.03
-2.6: 0.46 0.18 0.01 0.03
-2.4: 0.32 0.12 0.00 0.02
-2.2: 0.12 0.05 0.00 0.01
-2.0: 0.08 0.05 0.00 0.01
-1.8: 0.10 0.05 0.00 0.01
-1.6: 0.07 0.02 0.00 0.00
-1.4: 0.04 0.00 0.00 0.00
-0.8: 0.02 0.00 0.00 0.00
-0.6: 0.03 0.00 0.00 0.00
-0.4: 0.04 0.00 0.00 0.00
-0.2: 0.04 0.00 0.00 0.01
0.0: 0.07 0.01 0.00 0.04
0.2: 0.21 0.02 0.00 0.12
0.4: 0.25 0.02 0.00 0.15
0.6: 0.22 0.01 0.00 0.12
0.8: 0.25 0.01 0.00 0.14
1.0: 0.52 0.03 0.01 0.32
1.2: 0.60 0.03 0.01 0.40
1.4: 0.62 0.04 0.01 0.41
1.6: 0.55 0.04 0.01 0.34
1.8: 0.74 0.06 0.01 0.49
2.0: 0.56 0.05 0.01 0.36
2.2: 0.60 0.06 0.01 0.36
2.4: 0.36 0.04 0.01 0.19
2.6: 0.23 0.02 0.01 0.10
2.8: 0.27 0.02 0.01 0.11
3.0: 0.21 0.02 0.01 0.10
3.2: 0.21 0.02 0.01 0.08
3.4: 0.42 0.04 0.02 0.20
3.6: 0.54 0.05 0.02 0.26
3.8: 0.56 0.07 0.03 0.22
4.0: 0.39 0.04 0.03 0.10
4.2: 0.49 0.05 0.05 0.12
4.4: 0.60 0.07 0.06 0.16
4.6: 0.54 0.06 0.06 0.13
4.8: 0.51 0.06 0.07 0.10
5.0: 0.51 0.06 0.09 0.09

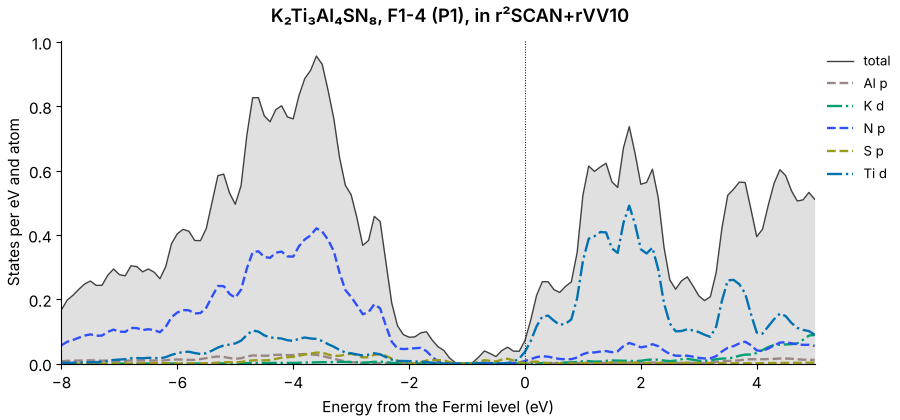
Density of states of F1-4, smeared by 0.1 eV. It is a metal. No bands along a path were calculated for this cell of 36 atoms.

F1-6, an ordering of polymorph F3, has 36 atoms in the cell that was calculated.
Relaxed:
P1; a 3.152, b 5.290, c 29.857, α 88.6, β 87.0, γ 90.0
K 0.219 0.709 0.123
K 0.583 0.656 0.392
K 0.269 0.222 0.020
K 0.634 0.180 0.292
Ti 0.325 0.899 0.922
Ti 0.374 0.548 0.832
Ti 0.497 0.940 0.564
Ti 0.817 0.403 0.920
Ti 0.845 0.047 0.833
Ti 0.687 0.201 0.187
Al 0.411 0.913 0.738
Al 0.953 0.759 0.653
Al 0.037 0.775 0.485
Al 0.166 0.687 0.229
Al 0.911 0.414 0.737
Al 0.452 0.259 0.654
Al 0.994 0.430 0.571
Al 0.538 0.287 0.482
S 0.127 0.678 0.305
S 0.726 0.210 0.109
N 0.306 0.555 0.948
N 0.831 0.727 0.874
N 0.381 0.899 0.800
N 0.922 0.754 0.716
N 0.464 0.926 0.631
N 0.004 0.761 0.552
N 0.541 0.943 0.477
N 0.176 0.029 0.208
N 0.805 0.059 0.949
N 0.352 0.226 0.874
N 0.877 0.401 0.800
N 0.421 0.253 0.717
N 0.962 0.423 0.634
N 0.504 0.289 0.550
N 0.046 0.449 0.466
N 0.676 0.533 0.208
K has 5 or 7 S/N at 2.74–3.11 Å; Ti has 4 to 6 S/N at 1.88–2.34 Å (uncounted ones from 2.35); Al has 4 S/N at 1.82–2.29 Å; Ti–Ti contacts of 3.03–3.04 Å.
By those neighbours, the K polyhedra share corners, edges and faces with one another and form sheets; the Ti polyhedra share corners and edges with one another and form chains and sheets; the Al polyhedra share corners with one another and form chains and sheets. All the bonds between cations and anions together form a three-dimensional network.
Volume 13.81 Å³/atom. Energy +24.0 meV/atom above DFT's lowest, where the learned potential had +26.1 above its own lowest of these.
On the final k-mesh, 11×6×1, the largest force is 0.018 eV/Å.
It is a metal, with 0.138 states per eV and atom at the Fermi level, whose weight in the atoms' spheres is 74% Ti d, 13% N p and 7% S p.
The relaxation and the bands in r²SCAN+rVV10 took 33148 s on 16 CPU cores (Intel(R) Xeon(R) Processor).

F1-SQS, a special quasirandom structure of polymorph F3, has 36 atoms in the cell that was calculated.
Relaxed:
P1; a 3.112, b 5.316, c 30.553, α 91.9, β 92.9, γ 90.1
K 0.783 0.230 0.125
K 0.416 0.286 0.390
K 0.732 0.713 0.019
K 0.363 0.761 0.283
Ti 0.687 0.068 0.927
Ti 0.637 0.720 0.836
Ti 0.051 0.185 0.659
Ti 0.966 0.150 0.489
Ti 0.050 0.552 0.752
Ti 0.465 0.656 0.486
Al 0.598 0.036 0.751
Al 0.508 0.000 0.573
Al 0.832 0.254 0.220
Al 0.186 0.560 0.925
Al 0.136 0.214 0.832
Al 0.551 0.684 0.659
Al 0.008 0.506 0.574
Al 0.316 0.749 0.188
S 0.874 0.266 0.305
S 0.274 0.727 0.106
N 0.695 0.407 0.944
N 0.156 0.553 0.862
N 0.643 0.362 0.790
N 0.086 0.187 0.718
N 0.538 0.007 0.635
N 0.999 0.165 0.555
N 0.454 0.990 0.466
N 0.824 0.917 0.204
N 0.196 0.896 0.947
N 0.652 0.053 0.863
N 0.115 0.875 0.790
N 0.582 0.699 0.719
N 0.039 0.524 0.636
N 0.499 0.664 0.554
N 0.954 0.479 0.466
N 0.325 0.419 0.206
K has 5 or 7 S/N at 2.76–3.15 Å; Ti has 4 or 5 N at 1.79–2.27 Å (uncounted ones from 2.33); Al has 4 or 6 S/N at 1.81–2.58 Å; Ti–Ti contacts of 3.02 Å.
By those neighbours, the K polyhedra share corners, edges and faces with one another and form sheets; the Ti polyhedra share corners and edges with one another and form chains and sheets; the Al polyhedra share corners and edges with one another and form sheets. All the bonds between cations and anions together form a three-dimensional network.
Volume 14.01 Å³/atom. Energy +129.8 meV/atom above DFT's lowest, where the learned potential had +139.9 above its own lowest of these.
On the final k-mesh, 11×6×1, the largest force is 0.059 eV/Å.
It is a metal, with 0.143 states per eV and atom at the Fermi level, whose weight in the atoms' spheres is 68% Ti d, 12% N p, 9% S p and 4% Ti p.
The relaxation and the bands in r²SCAN+rVV10 took 25930 s on 16 CPU cores (AMD EPYC), not counting earlier runs of it.

F2-1, one ordering of polymorph F2, has 36 atoms in the cell that was calculated.
Its relaxation, from the learned potential's structure, with the volume in Å³/atom, the pressure in GPa, the largest force in eV/Å and the energy in meV/atom above the last step's:
13.738 +0.19 0.217 +0.10
13.785 -0.16 0.027 -0.11
13.764 -0.03 0.010 -0.15
13.764 -0.02 0.117 +0.07
13.756 -0.02 0.042 +0.01
13.753 +0.02 0.018 0.00
Relaxed:
P1; a 3.141, b 5.267, c 29.977, α 91.2, β 93.0, γ 90.1
K 0.309 0.716 0.878
K 0.676 0.670 0.608
K 0.358 0.227 0.978
K 0.726 0.189 0.710
Ti 0.408 0.903 0.076
Ti 0.477 0.554 0.165
Ti 0.256 0.696 0.772
Ti 0.907 0.407 0.078
Ti 0.975 0.054 0.164
Ti 0.630 0.282 0.514
Al 0.505 0.915 0.260
Al 0.046 0.760 0.343
Al 0.587 0.933 0.427
Al 0.128 0.786 0.510
Al 0.005 0.415 0.260
Al 0.546 0.259 0.343
Al 0.087 0.437 0.427
Al 0.777 0.210 0.814
S 0.218 0.688 0.694
S 0.815 0.218 0.890
N 0.394 0.559 0.050
N 0.929 0.732 0.123
N 0.473 0.902 0.197
N 0.015 0.755 0.281
N 0.557 0.925 0.364
N 0.097 0.774 0.447
N 0.638 0.944 0.530
N 0.767 0.869 0.793
N 0.894 0.063 0.049
N 0.432 0.230 0.124
N 0.973 0.404 0.198
N 0.515 0.255 0.281
N 0.057 0.424 0.364
N 0.597 0.275 0.448
N 0.140 0.456 0.534
N 0.267 0.363 0.792
K has 5 or 7 S/N at 2.74–3.13 Å; Ti has 4 or 6 S/N at 1.85–2.33 Å; Al has 4 S/N at 1.86–2.27 Å.
By those neighbours, the K polyhedra share corners, edges and faces with one another and form sheets; the Ti polyhedra share corners and edges with one another and form chains and sheets; the Al polyhedra share corners with one another and form chains and sheets. All the bonds between cations and anions together form a three-dimensional network.

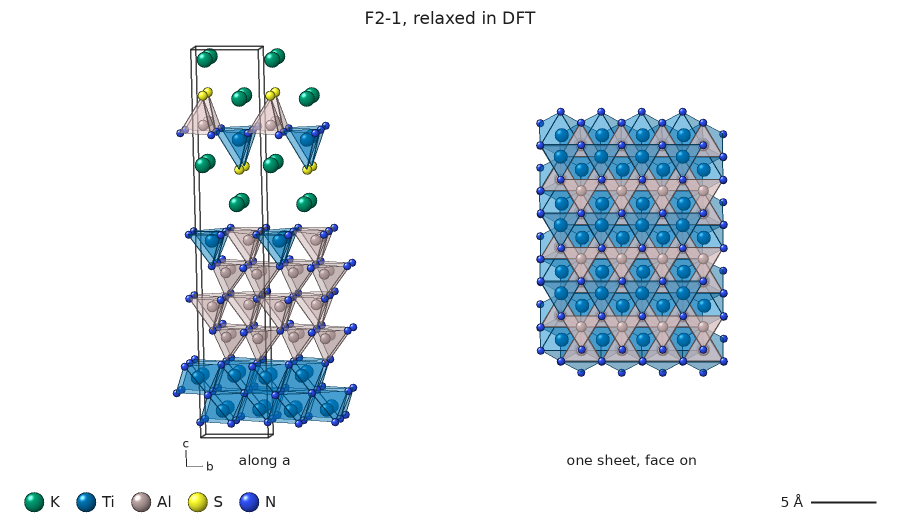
F2-1, relaxed in DFT, seen along a (left) and as one sheet, face on (right), with its conventional cell outlined. Polyhedra are drawn round Ti and Al, and the bonds of K are left out.

Volume 13.75 Å³/atom. Energy 0.0 meV/atom above DFT's lowest, where the learned potential had +0.1 above its own lowest of these.
On the final k-mesh, 11×6×1, the largest force is 0.059 eV/Å.
It is a metal, with 0.093 states per eV and atom at the Fermi level, whose weight in the atoms' spheres is 73% Ti d, 14% N p and 7% S p.
The relaxation and the bands in r²SCAN+rVV10 took 23997 s on 16 CPU cores (AMD EPYC).
The density of states per eV and atom, smeared by 0.1 eV, against the energy in eV from the Fermi level. An orbital's share counts only what lies in the atoms' spheres. Energies with no states are left out. Columns: total, N p, K d, Ti d.
-8.0: 0.20 0.07 0.00 0.00
-7.8: 0.23 0.08 0.00 0.00
-7.6: 0.22 0.08 0.00 0.00
-7.4: 0.21 0.08 0.00 0.00
-7.2: 0.27 0.10 0.00 0.01
-7.0: 0.28 0.10 0.00 0.01
-6.8: 0.32 0.12 0.00 0.02
-6.6: 0.29 0.11 0.00 0.02
-6.4: 0.29 0.11 0.00 0.02
-6.2: 0.34 0.13 0.00 0.02
-6.0: 0.39 0.15 0.00 0.03
-5.8: 0.42 0.17 0.00 0.04
-5.6: 0.39 0.16 0.00 0.03
-5.4: 0.52 0.22 0.00 0.04
-5.2: 0.54 0.22 0.00 0.05
-5.0: 0.51 0.21 0.00 0.06
-4.8: 0.77 0.33 0.00 0.09
-4.6: 0.85 0.36 0.00 0.11
-4.4: 0.80 0.36 0.00 0.09
-4.2: 0.76 0.33 0.00 0.07
-4.0: 0.76 0.33 0.00 0.07
-3.8: 0.86 0.37 0.00 0.07
-3.6: 0.92 0.40 0.00 0.07
-3.4: 0.77 0.34 0.00 0.06
-3.2: 0.56 0.24 0.01 0.04
-3.0: 0.51 0.20 0.00 0.03
-2.8: 0.38 0.16 0.00 0.03
-2.6: 0.45 0.18 0.01 0.03
-2.4: 0.34 0.13 0.00 0.02
-2.2: 0.12 0.05 0.00 0.01
-2.0: 0.08 0.04 0.00 0.01
-1.8: 0.09 0.05 0.00 0.01
-1.6: 0.08 0.02 0.00 0.00
-1.4: 0.04 0.00 0.00 0.00
-0.8: 0.02 0.00 0.00 0.00
-0.6: 0.03 0.00 0.00 0.00
-0.4: 0.04 0.00 0.00 0.00
-0.2: 0.04 0.00 0.00 0.01
0.0: 0.07 0.01 0.00 0.03
0.2: 0.25 0.02 0.00 0.14
0.4: 0.32 0.03 0.00 0.18
0.6: 0.23 0.01 0.00 0.13
0.8: 0.31 0.02 0.00 0.17
1.0: 0.53 0.03 0.01 0.34
1.2: 0.53 0.03 0.01 0.36
1.4: 0.59 0.04 0.01 0.37
1.6: 0.60 0.05 0.01 0.37
1.8: 0.79 0.07 0.01 0.51
2.0: 0.52 0.05 0.01 0.34
2.2: 0.55 0.05 0.01 0.34
2.4: 0.38 0.04 0.01 0.20
2.6: 0.25 0.03 0.01 0.11
2.8: 0.23 0.02 0.01 0.09
3.0: 0.21 0.02 0.01 0.09
3.2: 0.22 0.02 0.01 0.09
3.4: 0.41 0.04 0.01 0.19
3.6: 0.58 0.06 0.02 0.26
3.8: 0.61 0.07 0.03 0.23
4.0: 0.41 0.04 0.04 0.10
4.2: 0.47 0.05 0.05 0.11
4.4: 0.58 0.06 0.06 0.14
4.6: 0.48 0.06 0.05 0.12
4.8: 0.49 0.06 0.06 0.12
5.0: 0.54 0.06 0.08 0.11

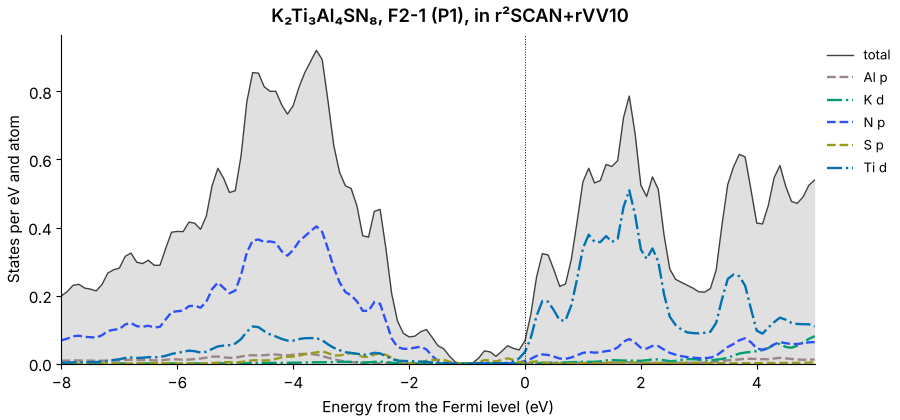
Density of states of F2-1, smeared by 0.1 eV. It is a metal. No bands along a path were calculated for this cell of 36 atoms.

F2-2, an ordering of polymorph F2, has 36 atoms in the cell that was calculated.
Its relaxation, from the learned potential's structure, with the volume in Å³/atom, the pressure in GPa, the largest force in eV/Å and the energy in meV/atom above the last step's:
13.615 +0.05 0.163 +0.17
13.629 +0.01 0.036 0.00
Relaxed:
P1; a 3.120, b 5.286, c 29.761, α 88.3, β 90.0, γ 90.0
K 0.453 0.305 0.881
K 0.453 0.313 0.610
K 0.453 0.791 0.977
K 0.453 0.791 0.713
Ti 0.453 0.112 0.074
Ti 0.455 0.450 0.164
Ti 0.952 0.607 0.076
Ti 0.954 0.951 0.163
Ti 0.453 0.709 0.515
Ti 0.453 0.788 0.819
Al 0.453 0.087 0.259
Al 0.953 0.239 0.343
Al 0.453 0.061 0.427
Al 0.953 0.204 0.511
Al 0.953 0.280 0.774
Al 0.953 0.587 0.259
Al 0.453 0.740 0.343
Al 0.953 0.558 0.427
S 0.953 0.294 0.696
S 0.953 0.813 0.886
N 0.453 0.455 0.047
N 0.952 0.277 0.122
N 0.453 0.102 0.196
N 0.953 0.248 0.280
N 0.453 0.071 0.364
N 0.953 0.221 0.448
N 0.453 0.045 0.531
N 0.453 0.112 0.793
N 0.953 0.950 0.046
N 0.453 0.778 0.122
N 0.953 0.600 0.196
N 0.453 0.748 0.280
N 0.953 0.572 0.364
N 0.453 0.719 0.448
N 0.953 0.532 0.535
N 0.953 0.612 0.794
K has 5 or 7 S/N at 2.71–3.13 Å; Ti has 4 to 6 S/N at 1.85–2.54 Å; Al has 4 S/N at 1.86–2.32 Å.
By those neighbours, the K polyhedra share corners, edges and faces with one another and form sheets; the Ti polyhedra share corners and edges with one another and form chains and sheets; the Al polyhedra share corners with one another and form chains and sheets. All the bonds between cations and anions together form a three-dimensional network.

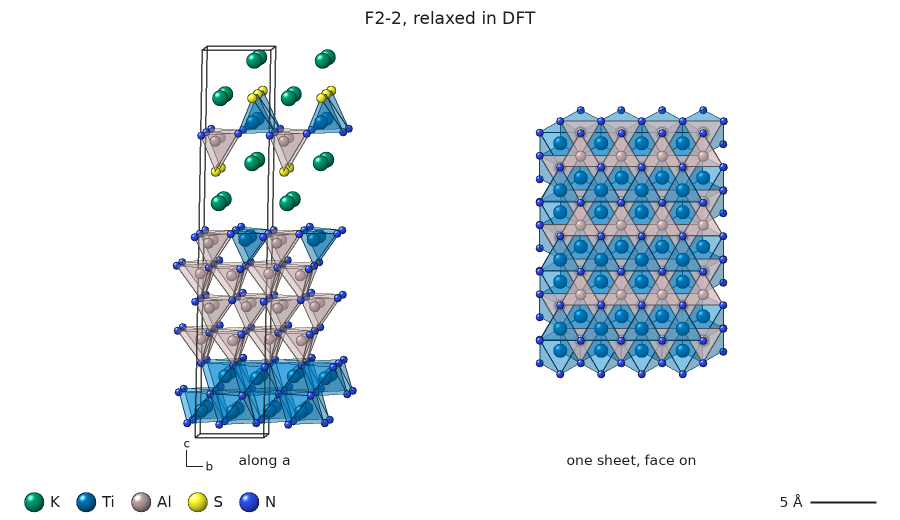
F2-2, relaxed in DFT, seen along a (left) and as one sheet, face on (right), with its conventional cell outlined. Polyhedra are drawn round Ti and Al, and the bonds of K are left out.

Volume 13.63 Å³/atom. Energy +0.2 meV/atom above DFT's lowest, where the learned potential had +0.5 above its own lowest of these.
On the final k-mesh, 11×6×1, the largest force is 0.068 eV/Å.
It is a metal, with 0.098 states per eV and atom at the Fermi level, whose weight in the atoms' spheres is 69% Ti d, 14% N p and 10% S p.
The relaxation and the bands in r²SCAN+rVV10 took 12619 s on 16 CPU cores (Intel(R) Xeon(R) Processor).
The density of states per eV and atom, smeared by 0.1 eV, against the energy in eV from the Fermi level. An orbital's share counts only what lies in the atoms' spheres. Energies with no states are left out. Columns: total, N p, K d, Ti d.
-8.0: 0.17 0.06 0.00 0.00
-7.8: 0.21 0.07 0.00 0.00
-7.6: 0.24 0.09 0.00 0.00
-7.4: 0.23 0.08 0.00 0.00
-7.2: 0.27 0.10 0.00 0.01
-7.0: 0.26 0.09 0.00 0.01
-6.8: 0.30 0.11 0.00 0.02
-6.6: 0.26 0.10 0.00 0.01
-6.4: 0.24 0.09 0.00 0.01
-6.2: 0.35 0.13 0.00 0.02
-6.0: 0.47 0.18 0.00 0.04
-5.8: 0.42 0.17 0.00 0.04
-5.6: 0.33 0.14 0.00 0.03
-5.4: 0.46 0.19 0.00 0.04
-5.2: 0.59 0.24 0.00 0.06
-5.0: 0.54 0.22 0.00 0.06
-4.8: 0.70 0.29 0.00 0.09
-4.6: 0.83 0.34 0.00 0.10
-4.4: 0.78 0.33 0.00 0.08
-4.2: 0.73 0.33 0.00 0.07
-4.0: 0.69 0.32 0.00 0.06
-3.8: 0.84 0.38 0.00 0.08
-3.6: 0.82 0.38 0.00 0.07
-3.4: 0.83 0.38 0.00 0.06
-3.2: 0.65 0.29 0.00 0.05
-3.0: 0.51 0.21 0.00 0.04
-2.8: 0.49 0.19 0.00 0.04
-2.6: 0.48 0.19 0.01 0.04
-2.4: 0.31 0.11 0.00 0.02
-2.2: 0.14 0.05 0.00 0.01
-2.0: 0.17 0.07 0.00 0.01
-1.8: 0.21 0.09 0.00 0.01
-1.6: 0.05 0.03 0.00 0.00
-1.4: 0.02 0.00 0.00 0.00
-1.2: 0.08 0.00 0.00 0.00
-1.0: 0.01 0.00 0.00 0.00
-0.8: 0.02 0.00 0.00 0.00
-0.6: 0.01 0.00 0.00 0.00
-0.2: 0.03 0.00 0.00 0.00
0.0: 0.09 0.01 0.00 0.04
0.2: 0.19 0.02 0.00 0.12
0.4: 0.29 0.02 0.00 0.17
0.6: 0.21 0.01 0.00 0.12
0.8: 0.23 0.01 0.00 0.13
1.0: 0.50 0.03 0.01 0.31
1.2: 0.63 0.04 0.01 0.41
1.4: 0.55 0.04 0.01 0.37
1.6: 0.48 0.04 0.01 0.31
1.8: 0.74 0.07 0.01 0.49
2.0: 0.71 0.06 0.01 0.45
2.2: 0.61 0.05 0.01 0.38
2.4: 0.36 0.03 0.01 0.19
2.6: 0.27 0.02 0.01 0.12
2.8: 0.22 0.02 0.02 0.09
3.0: 0.16 0.01 0.01 0.07
3.2: 0.18 0.01 0.01 0.08
3.4: 0.41 0.04 0.01 0.20
3.6: 0.55 0.05 0.02 0.27
3.8: 0.62 0.07 0.03 0.25
4.0: 0.46 0.05 0.04 0.12
4.2: 0.44 0.04 0.05 0.10
4.4: 0.57 0.06 0.05 0.15
4.6: 0.53 0.06 0.06 0.12
4.8: 0.47 0.06 0.07 0.10
5.0: 0.49 0.06 0.08 0.10

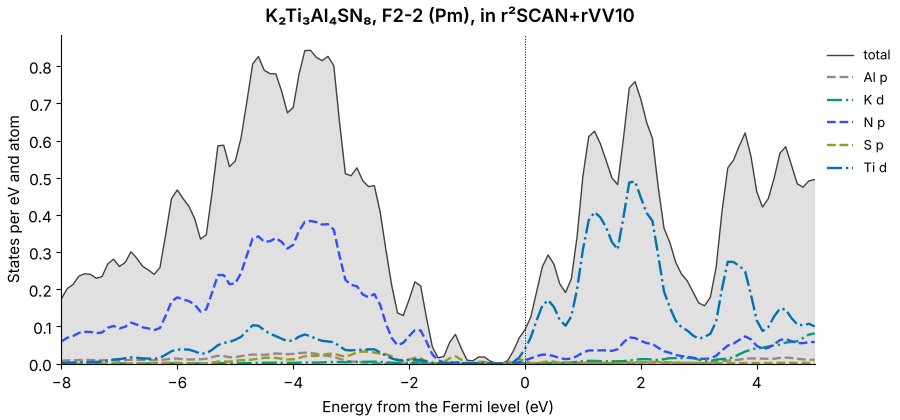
Density of states of F2-2, smeared by 0.1 eV. It is a metal. No bands along a path were calculated for this cell of 36 atoms.

F2-3, an ordering of polymorph F2, has 36 atoms in the cell that was calculated.
Its relaxation, from the learned potential's structure, with the volume in Å³/atom, the pressure in GPa, the largest force in eV/Å and the energy in meV/atom above the last step's:
13.745 +0.01 0.203 +0.24
13.753 +0.04 0.026 0.00
Relaxed:
P1; a 3.141, b 5.264, c 30.011, α 92.1, β 93.0, γ 90.1
K 0.307 0.697 0.878
K 0.677 0.626 0.609
K 0.359 0.211 0.978
K 0.725 0.154 0.710
Ti 0.409 0.895 0.076
Ti 0.469 0.552 0.165
Ti 0.131 0.816 0.512
Ti 0.255 0.667 0.772
Ti 0.910 0.399 0.078
Ti 0.970 0.052 0.164
Al 0.506 0.924 0.260
Al 0.047 0.775 0.343
Al 0.589 0.962 0.426
Al 0.006 0.424 0.260
Al 0.547 0.276 0.343
Al 0.089 0.456 0.427
Al 0.631 0.316 0.512
Al 0.775 0.185 0.814
S 0.217 0.652 0.694
S 0.814 0.200 0.890
N 0.396 0.549 0.050
N 0.932 0.727 0.123
N 0.473 0.905 0.197
N 0.016 0.765 0.281
N 0.558 0.943 0.364
N 0.099 0.801 0.447
N 0.641 0.985 0.532
N 0.765 0.841 0.793
N 0.895 0.053 0.049
N 0.432 0.226 0.124
N 0.974 0.406 0.197
N 0.516 0.265 0.281
N 0.058 0.442 0.364
N 0.599 0.300 0.448
N 0.141 0.483 0.531
N 0.265 0.336 0.793
K has 5 or 7 S/N at 2.72–3.13 Å; Ti has 4 or 6 S/N at 1.86–2.33 Å; Al has 4 S/N at 1.87–2.27 Å.
By those neighbours, the K polyhedra share corners, edges and faces with one another and form sheets; the Ti polyhedra share corners and edges with one another and form chains and sheets; the Al polyhedra share corners with one another and form chains and sheets. All the bonds between cations and anions together form a three-dimensional network.

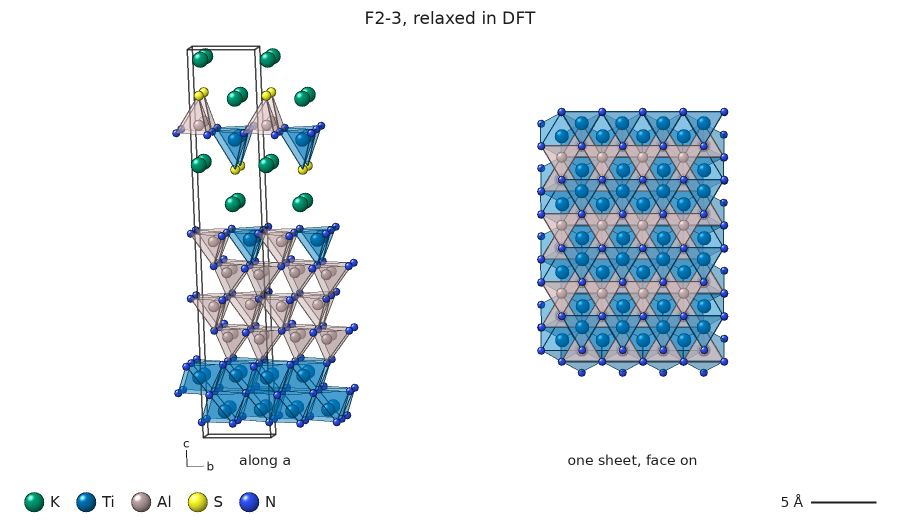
F2-3, relaxed in DFT, seen along a (left) and as one sheet, face on (right), with its conventional cell outlined. Polyhedra are drawn round Ti and Al, and the bonds of K are left out.

Volume 13.75 Å³/atom. Energy +1.6 meV/atom above DFT's lowest, where the learned potential had +1.5 above its own lowest of these.
On the final k-mesh, 11×6×1, the largest force is 0.070 eV/Å.
It is a metal, with 0.096 states per eV and atom at the Fermi level, whose weight in the atoms' spheres is 73% Ti d, 14% N p and 6% S p.
The relaxation and the bands in r²SCAN+rVV10 took 6647 s on 16 CPU cores (Intel(R) Xeon(R) Processor).
The density of states per eV and atom, smeared by 0.1 eV, against the energy in eV from the Fermi level. An orbital's share counts only what lies in the atoms' spheres. Energies with no states are left out. Columns: total, N p, K d, Ti d.
-8.0: 0.21 0.07 0.00 0.00
-7.8: 0.23 0.08 0.00 0.00
-7.6: 0.21 0.08 0.00 0.00
-7.4: 0.22 0.08 0.00 0.01
-7.2: 0.26 0.09 0.00 0.01
-7.0: 0.29 0.11 0.00 0.01
-6.8: 0.31 0.11 0.00 0.02
-6.6: 0.28 0.10 0.00 0.02
-6.4: 0.28 0.10 0.00 0.02
-6.2: 0.36 0.14 0.00 0.02
-6.0: 0.39 0.16 0.00 0.03
-5.8: 0.42 0.17 0.00 0.04
-5.6: 0.42 0.17 0.00 0.03
-5.4: 0.53 0.23 0.00 0.04
-5.2: 0.52 0.21 0.00 0.05
-5.0: 0.55 0.24 0.00 0.06
-4.8: 0.79 0.34 0.00 0.10
-4.6: 0.87 0.38 0.00 0.11
-4.4: 0.79 0.35 0.00 0.08
-4.2: 0.75 0.32 0.00 0.07
-4.0: 0.77 0.34 0.00 0.07
-3.8: 0.89 0.39 0.00 0.08
-3.6: 0.93 0.41 0.00 0.08
-3.4: 0.66 0.28 0.00 0.05
-3.2: 0.51 0.21 0.00 0.04
-3.0: 0.50 0.19 0.00 0.03
-2.8: 0.37 0.15 0.00 0.03
-2.6: 0.45 0.18 0.01 0.03
-2.4: 0.33 0.12 0.00 0.02
-2.2: 0.13 0.05 0.00 0.01
-2.0: 0.08 0.04 0.00 0.01
-1.8: 0.10 0.05 0.00 0.01
-1.6: 0.06 0.02 0.00 0.00
-1.4: 0.04 0.00 0.00 0.00
-1.2: 0.01 0.00 0.00 0.00
-0.8: 0.03 0.00 0.00 0.00
-0.6: 0.02 0.00 0.00 0.00
-0.4: 0.02 0.00 0.00 0.00
-0.2: 0.06 0.00 0.00 0.01
0.0: 0.07 0.01 0.00 0.04
0.2: 0.25 0.02 0.00 0.14
0.4: 0.35 0.03 0.00 0.20
0.6: 0.23 0.01 0.00 0.12
0.8: 0.32 0.02 0.00 0.18
1.0: 0.52 0.03 0.01 0.33
1.2: 0.51 0.03 0.01 0.35
1.4: 0.63 0.04 0.01 0.40
1.6: 0.59 0.05 0.01 0.36
1.8: 0.74 0.07 0.01 0.48
2.0: 0.52 0.05 0.01 0.33
2.2: 0.57 0.06 0.01 0.35
2.4: 0.36 0.04 0.01 0.19
2.6: 0.25 0.03 0.01 0.11
2.8: 0.23 0.02 0.01 0.09
3.0: 0.21 0.02 0.01 0.09
3.2: 0.24 0.02 0.01 0.09
3.4: 0.41 0.04 0.01 0.18
3.6: 0.58 0.06 0.02 0.26
3.8: 0.60 0.07 0.03 0.23
4.0: 0.40 0.04 0.03 0.10
4.2: 0.49 0.05 0.05 0.11
4.4: 0.56 0.06 0.06 0.13
4.6: 0.54 0.06 0.06 0.12
4.8: 0.52 0.06 0.07 0.12
5.0: 0.53 0.06 0.08 0.10

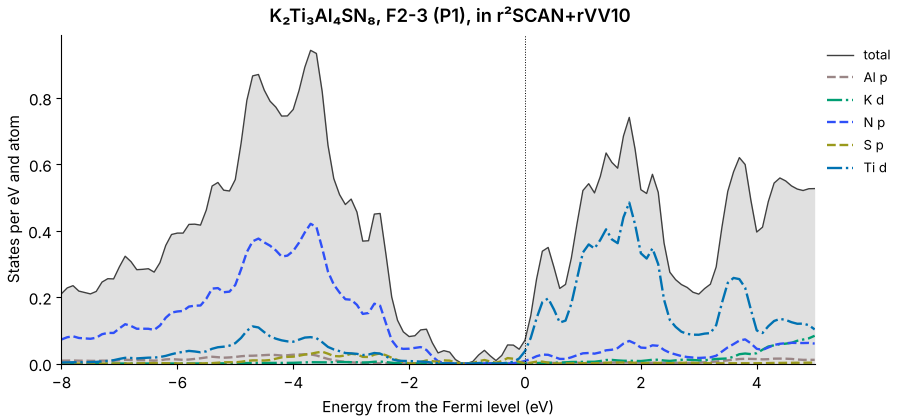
Density of states of F2-3, smeared by 0.1 eV. It is a metal. No bands along a path were calculated for this cell of 36 atoms.
